# Thermoelectric transport: SrMnAg2I8, polymorph F2

The bands are VASP's, in r²SCAN, with a Hubbard U where the polymorph has one.

The nominal charges in SrMnAg2I8 are Sr +2, Mn +4, Ag +1 and I -1.

## Thermoelectric transport in SrMnAg2I8 (F2)

The values are those of state F2-1, which stands for the polymorph. The bands, and any rates of scattering, are those of the calculation of the carriers.

### From the bands alone

The Seebeck coefficient S is the mean entropy that a carrier takes with it, over its charge. It depends on how the time between collisions changes with energy, and not on its size, so with few carriers, all of one kind, the bands nearly settle it. Rigid bands are filled to each doping. Two simple models show how much it hangs on the scattering: one time for all carriers, and a rate in proportion to the density of states, as sound waves give. σ/τ is the conductivity for each second of that one time. A mean S is tr(σS)/tr σ, in which each direction counts by its conductivity, so off-diagonal terms can put it outside the three entries shown. The second model's rate can turn the sign of S, which is that model's doing and no prediction. Where heat excites about as many carriers as the doping gives, electrons and holes cancel in S, which then hangs on the gap and on the ratio of their times.

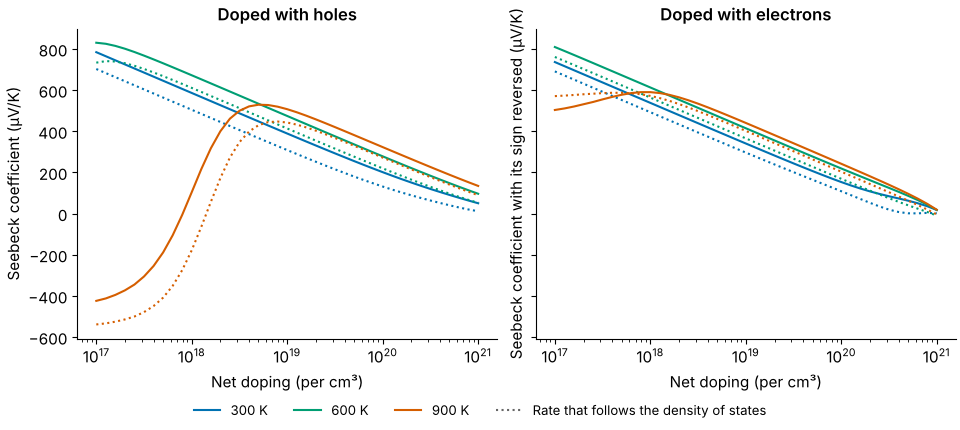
The Seebeck coefficient of SrMnAg2I8 (F2) from its bands alone, for grains side by side. Solid lines give every carrier the same time between collisions, and dotted ones a rate of scattering in proportion to the density of states.

With holes, BoltzTraP2's sums give the following, with S in μV/K:

| T (K) | Net doping per cm³ | Fermi level into the band (eV) | S xx | S yy | S zz | Mean S | Mean S in the second model | σ/τ (S/(m s)) |
| --- | --- | --- | --- | --- | --- | --- | --- | --- |
| 300 | 10¹⁷ | −0.174 | +819 | +764 | +796 | +784 | +703 | 1.08×10¹⁵ |
| 300 | 3×10¹⁷ | −0.145 | +724 | +670 | +702 | +690 | +608 | 3.24×10¹⁵ |
| 300 | 10¹⁸ | −0.114 | +620 | +566 | +598 | +586 | +504 | 1.08×10¹⁶ |
| 300 | 3×10¹⁸ | −0.086 | +526 | +472 | +504 | +492 | +410 | 3.23×10¹⁶ |
| 300 | 10¹⁹ | −0.054 | +423 | +369 | +401 | +389 | +309 | 1.07×10¹⁷ |
| 300 | 3×10¹⁹ | −0.024 | +330 | +277 | +309 | +297 | +219 | 3.12×10¹⁷ |
| 300 | 10²⁰ | +0.012 | +232 | +180 | +213 | +201 | +132 | 9.64×10¹⁷ |
| 300 | 3×10²⁰ | +0.053 | +151 | +100 | +134 | +123 | +66 | 2.45×10¹⁸ |
| 300 | 10²¹ | +0.120 | +77 | +27 | +52 | +50 | +11 | 5.53×10¹⁸ |
| 600 | 10¹⁷ | −0.417 | +898 | +845 | +756 | +830 | +733 | 6.73×10¹⁴ |
| 600 | 3×10¹⁷ | −0.360 | +812 | +750 | +769 | +772 | +707 | 1.98×10¹⁵ |
| 600 | 10¹⁸ | −0.298 | +709 | +646 | +678 | +672 | +611 | 6.58×10¹⁵ |
| 600 | 3×10¹⁸ | −0.241 | +615 | +551 | +584 | +578 | +517 | 1.97×10¹⁶ |
| 600 | 10¹⁹ | −0.178 | +511 | +448 | +481 | +474 | +413 | 6.55×10¹⁶ |
| 600 | 3×10¹⁹ | −0.121 | +417 | +353 | +387 | +380 | +320 | 1.94×10¹⁷ |
| 600 | 10²⁰ | −0.056 | +315 | +251 | +284 | +278 | +220 | 6.25×10¹⁷ |
| 600 | 3×10²⁰ | +0.009 | +224 | +160 | +193 | +188 | +134 | 1.71×10¹⁸ |
| 600 | 10²¹ | +0.098 | +133 | +65 | +96 | +96 | +52 | 4.33×10¹⁸ |
| 900 | 10¹⁷ | −0.563 | +209 | +726 | −628 | −424 | −539 | 1.08×10¹⁶ |
| 900 | 3×10¹⁷ | −0.545 | +350 | +720 | −587 | −315 | −484 | 9.57×10¹⁵ |
| 900 | 10¹⁸ | −0.493 | +593 | +679 | −317 | +104 | −178 | 8.82×10¹⁵ |
| 900 | 3×10¹⁸ | −0.417 | +638 | +595 | +281 | +493 | +332 | 1.54×10¹⁶ |
| 900 | 10¹⁹ | −0.325 | +558 | +491 | +480 | +507 | +442 | 4.65×10¹⁶ |
| 900 | 3×10¹⁹ | −0.239 | +465 | +396 | +420 | +425 | +372 | 1.37×10¹⁷ |
| 900 | 10²⁰ | −0.143 | +363 | +293 | +321 | +323 | +272 | 4.47×10¹⁷ |
| 900 | 3×10²⁰ | −0.052 | +270 | +200 | +228 | +231 | +181 | 1.26×10¹⁸ |
| 900 | 10²¹ | +0.063 | +173 | +100 | +127 | +134 | +89 | 3.45×10¹⁸ |

With four different tenths of the k-points left out of the fit, the mean S at 300 K and 10¹⁹ holes per cm³ is +388.9, +388.8, +388.6 and +389.1.

With electrons, BoltzTraP2's sums give the following, with S in μV/K:

| T (K) | Net doping per cm³ | Fermi level into the band (eV) | S xx | S yy | S zz | Mean S | Mean S in the second model | σ/τ (S/(m s)) |
| --- | --- | --- | --- | --- | --- | --- | --- | --- |
| 300 | 10¹⁷ | −0.161 | −728 | −638 | −746 | −736 | −691 | 4.44×10¹⁵ |
| 300 | 3×10¹⁷ | −0.132 | −633 | −544 | −651 | −642 | −596 | 1.33×10¹⁶ |
| 300 | 10¹⁸ | −0.101 | −530 | −440 | −547 | −538 | −493 | 4.44×10¹⁶ |
| 300 | 3×10¹⁸ | −0.072 | −435 | −345 | −453 | −444 | −399 | 1.33×10¹⁷ |
| 300 | 10¹⁹ | −0.040 | −331 | −242 | −350 | −341 | −296 | 4.41×10¹⁷ |
| 300 | 3×10¹⁹ | −0.008 | −237 | −147 | −258 | −248 | −206 | 1.30×10¹⁸ |
| 300 | 10²⁰ | +0.035 | −136 | −47 | −163 | −153 | −109 | 4.11×10¹⁸ |
| 300 | 3×10²⁰ | +0.092 | −48 | +18 | −98 | −87 | −23 | 1.04×10¹⁹ |
| 300 | 10²¹ | +0.180 | +61 | +36 | −24 | −18 | −2 | 2.12×10¹⁹ |
| 600 | 10¹⁷ | −0.381 | −773 | −561 | −821 | −809 | −761 | 3.24×10¹⁵ |
| 600 | 3×10¹⁷ | −0.324 | −684 | −603 | −727 | −716 | −667 | 9.69×10¹⁵ |
| 600 | 10¹⁸ | −0.262 | −581 | −515 | −623 | −613 | −564 | 3.23×10¹⁶ |
| 600 | 3×10¹⁸ | −0.205 | −486 | −422 | −528 | −518 | −469 | 9.67×10¹⁶ |
| 600 | 10¹⁹ | −0.142 | −383 | −318 | −425 | −415 | −365 | 3.21×10¹⁷ |
| 600 | 3×10¹⁹ | −0.083 | −288 | −224 | −331 | −321 | −271 | 9.48×10¹⁷ |
| 600 | 10²⁰ | −0.014 | −183 | −121 | −229 | −219 | −169 | 3.00×10¹⁸ |
| 600 | 3×10²⁰ | +0.060 | −84 | −34 | −139 | −129 | −79 | 7.79×10¹⁸ |
| 600 | 10²¹ | +0.174 | +42 | +41 | −24 | −18 | +10 | 1.59×10¹⁹ |
| 900 | 10¹⁷ | −0.504 | +48 | +722 | −649 | −503 | −571 | 1.27×10¹⁶ |
| 900 | 3×10¹⁷ | −0.486 | −105 | +707 | −655 | −552 | −585 | 1.52×10¹⁶ |
| 900 | 10¹⁸ | −0.434 | −398 | +545 | −630 | −590 | −572 | 2.77×10¹⁶ |
| 900 | 3×10¹⁸ | −0.358 | −479 | −5 | −552 | −538 | −502 | 7.21×10¹⁶ |
| 900 | 10¹⁹ | −0.266 | −405 | −303 | −449 | −441 | −402 | 2.35×10¹⁷ |
| 900 | 3×10¹⁹ | −0.179 | −313 | −263 | −354 | −346 | −307 | 6.94×10¹⁷ |
| 900 | 10²⁰ | −0.080 | −207 | −166 | −250 | −242 | −204 | 2.21×10¹⁸ |
| 900 | 3×10²⁰ | +0.020 | −107 | −72 | −152 | −145 | −108 | 5.86×10¹⁸ |
| 900 | 10²¹ | +0.168 | +24 | +30 | −24 | −19 | +4 | 1.21×10¹⁹ |

With four different tenths of the k-points left out of the fit, the mean S at 300 K and 10¹⁹ electrons per cm³ is −340.4, −341.0, −340.4 and −340.3.

### Limits

The error bar on a Seebeck coefficient from the bands alone is its largest change when a tenth of the k-points is left out of the fit. That covers the sampling alone, and not the functional or the model. Along (0.86, −0.06, 0.50) the holes' mass is over 3, so their motion that way would be by hopping, and band transport's values along it aren't to be believed. Along [0 1 0] the electrons' mass is over 3, so their motion that way would be by hopping, and band transport's values along it aren't to be believed. Spin–orbit coupling is left out of F2-1, though heavy elements make up much of a band edge in the run that relaxed the cell, so that side's mass is uncertain. U − J is 1.8 eV on Mn d, as fixed by matching HSE06's moment in this compound. The moments were started parallel, as in the lowest of the calculated orders that fit this cell, and the cell ended with 10.0 μB. That state is kept at every temperature. That parts the two spins' edges by 37 meV for holes and 0 meV for electrons. Once heat disorders the moments both spins would count alike, which can double a band's effective density of states and add up to (k/e) ln 2 to the size of its Seebeck coefficient. Any open shell's filling is the one in which the run settled, and wasn't compared with others. No power factor is given. Moments that heat has disordered would scatter the carriers and change their bands, which this calculation leaves out. The bands are taken as rigid, and as they are at 0 K. Whether the crystal can be doped so far, or survives these temperatures, isn't decided here.
